# Inelastic neutron scattering: Sc2SnI8, polymorph F1

The nominal charges in Sc2SnI8 are Sc +3, Sn +2 and I -1.

The phonons here are calculated in the learned interatomic potential that was used for the structure search.

A neutron that creates a phonon loses that phonon's energy, so the scattering at each momentum transfer Q maps the spectrum. For one mode of angular frequency ω and eigenvector e, the strength is |Σ b·exp(−Q·U·Q/2)·(Q·e)/√m|²·(n + 1)·ħ/(2ω). Σ runs over the primitive cell's N atoms, b is the natural element's coherent scattering length in pymatgen's table, U the atom's mean square displacement, m its mass and n the mode's occupation. The dynamical matrix is taken at Q with the atoms' positions in its phases, so e already holds the phase factor through which the atoms interfere. S(Q, E) is the sum of the strengths in an energy bin, averaged over the directions of Q, and divided by N and by the bin's width. Modes under 0.1 THz are left out.

Polymorph F1's values are those of ordering F1-1 (P-1, 22 atoms) alone. It stands for 100% of the weight at 300 K, which is its own and that of any other orderings that weren't calculated and are assigned to it. It is periodic, so disorder among the sites isn't included.

## Polymorph F1

The phonons are the learned potential's, from a supercell of 1144 atoms. In each of 40 shells of Q, 0.25 1/Å thick, 100 vectors were drawn at random. The table gives S(Q, E) in thousandths of fm² per meV and atom, averaged over ranges of Q in 1/Å. Empty rows are skipped. Below the optical modes the scattering comes from few of the vectors, and is the least sure. Warming fills the low modes, but its thermal factor also weakens every one-phonon line, so the warm spectrum can lie under the cold one at high energies.

| Energy (meV) | 20 K, Q 0 to 2 | 20 K, Q 2 to 4 | 20 K, Q 4 to 6 | 20 K, Q 6 to 8 | 20 K, Q 8 to 10 | 300 K, Q 2 to 10 |
| --- | --- | --- | --- | --- | --- | --- |
| 0.0 to 0.9 | 2.7 | 24.3 | 105.2 | 90.1 | 391.7 | 643.9 |
| 0.9 to 1.7 | 11.9 | 77.4 | 111.3 | 226.7 | 388.7 | 807.1 |
| 1.7 to 2.6 | 11.2 | 104.0 | 260.7 | 535.3 | 775.3 | 1304.3 |
| 2.6 to 3.5 | 16.5 | 137.7 | 341.9 | 643.7 | 1004.5 | 1397.7 |
| 3.5 to 4.3 | 10.6 | 95.3 | 234.1 | 479.7 | 665.6 | 826.3 |
| 4.3 to 5.2 | 7.7 | 68.9 | 160.3 | 328.7 | 471.3 | 504.4 |
| 5.2 to 6.1 | 9.0 | 81.5 | 202.5 | 376.6 | 596.8 | 527.3 |
| 6.1 to 6.9 | 7.0 | 68.1 | 183.2 | 325.7 | 504.1 | 420.1 |
| 6.9 to 7.8 | 7.5 | 75.6 | 212.1 | 358.8 | 530.8 | 425.7 |
| 7.8 to 8.7 | 5.8 | 60.4 | 158.5 | 285.7 | 398.4 | 299.1 |
| 8.7 to 9.5 | 4.4 | 54.6 | 145.0 | 276.5 | 372.2 | 272.0 |
| 9.5 to 10.4 | 3.7 | 50.3 | 137.1 | 246.0 | 361.2 | 242.6 |
| 10.4 to 11.2 | 3.7 | 34.8 | 88.8 | 161.6 | 234.6 | 143.8 |
| 11.2 to 12.1 | 3.1 | 21.1 | 52.8 | 94.3 | 157.2 | 79.6 |
| 12.1 to 13.0 | 3.9 | 25.5 | 64.1 | 121.0 | 178.4 | 92.1 |
| 13.0 to 13.8 | 3.3 | 19.4 | 51.0 | 89.8 | 134.1 | 64.9 |
| 13.8 to 14.7 | 1.4 | 6.9 | 17.4 | 30.2 | 45.2 | 20.3 |
| 14.7 to 15.6 | 4.6 | 29.0 | 78.2 | 126.1 | 204.7 | 89.4 |
| 15.6 to 16.4 | 2.6 | 12.5 | 31.3 | 63.0 | 90.4 | 36.4 |
| 16.4 to 17.3 | 0.9 | 5.5 | 13.1 | 26.4 | 37.1 | 15.2 |
| 17.3 to 18.2 | 0.0 | 0.2 | 0.5 | 0.8 | 1.8 | 0.5 |
| 20.8 to 21.6 | 0.0 | 0.3 | 0.0 | 0.8 | 0.0 | 0.3 |
| 21.6 to 22.5 | 11.9 | 70.3 | 169.5 | 328.5 | 508.6 | 197.1 |
| 22.5 to 23.4 | 2.0 | 11.1 | 27.5 | 49.3 | 71.0 | 29.9 |
| 23.4 to 24.2 | 0.4 | 2.4 | 4.2 | 12.7 | 15.4 | 5.9 |
| 24.2 to 25.1 | 7.0 | 41.9 | 116.3 | 196.2 | 295.5 | 112.8 |
| 25.1 to 26.0 | 5.3 | 30.3 | 74.1 | 142.8 | 210.6 | 77.3 |
| 26.0 to 26.8 | 6.6 | 36.0 | 98.9 | 159.6 | 241.9 | 89.3 |
| 26.8 to 27.7 | 8.7 | 60.6 | 147.1 | 277.4 | 400.1 | 142.6 |
| 27.7 to 28.6 | 5.2 | 34.2 | 83.8 | 152.2 | 240.6 | 81.0 |
| 28.6 to 29.4 | 3.3 | 23.7 | 56.1 | 94.9 | 148.5 | 52.0 |
| 29.4 to 30.3 | 4.9 | 35.9 | 92.4 | 176.4 | 252.9 | 87.3 |
| 30.3 to 31.2 | 6.9 | 42.6 | 122.6 | 197.5 | 315.1 | 105.4 |
| 31.2 to 32.0 | 3.7 | 19.6 | 60.9 | 119.2 | 165.7 | 54.9 |
| 32.0 to 32.9 | 1.5 | 8.4 | 21.6 | 34.1 | 59.4 | 18.0 |
| 32.9 to 33.7 | 0.7 | 4.1 | 11.4 | 18.8 | 19.9 | 8.4 |

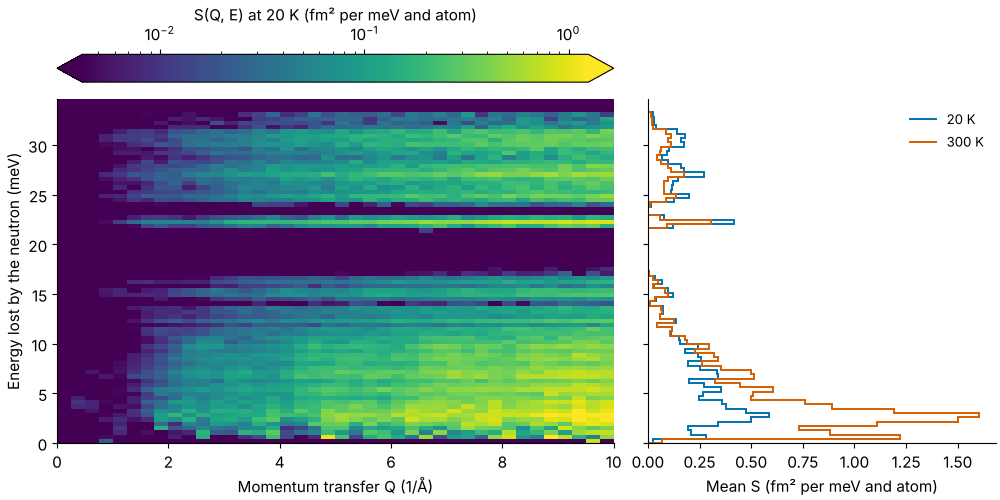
The coherent one-phonon scattering by a powder of F1 at 20 K (left, on a logarithmic scale), and its mean over Q from 2 to 10 1/Å at two temperatures (right). The speckle comes from sampling 100 vectors in each shell of Q.

These are the peaks of the mean spectrum at 20 K. A peak is a bin, 0.43 meV wide, that stands over three combined standard errors above the dip between it and any higher one. The search starts after the first bin that lies wholly above 0.1 THz, and at most the ten highest are listed.

| Energy (meV) | THz | S (fm² per meV and atom) | Standard error of S over ten batches of directions |
| --- | --- | --- | --- |
| 2.8 | 0.68 | 0.5865 | ±0.0286 |
| 5.4 | 1.31 | 0.3561 | ±0.0072 |
| 6.7 | 1.62 | 0.3414 | ±0.0056 |
| 8.4 | 2.04 | 0.2586 | ±0.0067 |
| 9.7 | 2.35 | 0.2408 | ±0.0041 |
| 12.3 | 2.98 | 0.1341 | ±0.0030 |
| 22.3 | 5.39 | 0.4165 | ±0.0102 |
| 24.9 | 6.02 | 0.1990 | ±0.0108 |
| 27.0 | 6.54 | 0.2700 | ±0.0122 |
| 30.9 | 7.48 | 0.1797 | ±0.0065 |

## Limits

As a test, six supercells were drawn from the harmonic phonons' own distribution of displacements, with zero-point motion. This is the rms force that the harmonic constants miss in them, as a share of the whole, at the first of 100, 300 and 600 K where it passes 40%. The test's supercell is smaller than the phonons', and has harmonic constants of its own. A large share need not shift an element's mean frequency much.

| T (K) | All atoms of F1 | Sc | Sn | I |
| --- | --- | --- | --- | --- |
| 600 | 37% | 34% | 44% | 36% |

The bars cover the sampling alone. Incoherent scattering, absorption, scattering by several phonons and the modes' widths are left out, as is which Q and E an instrument can reach. With the force constants interpolated between the supercell's own wave vectors, F1 has imaginary modes down to 0.12i THz, which are left out of any sum that meets them. At q = (−1/18, −1/9, 1/9) in the conventional cell's reciprocal axes, interpolation gives 0.12i THz, and a supercell that holds that wave vector gives 0.20 THz. So that mode is an artefact of the interpolation. For Sn in F1 44% of the rms force isn't harmonic at 600 K, so that element's motion is rough from there. No separate long-range electric term is added to the phonons, so the splitting of longitudinal from transverse optical modes is missing at Γ and rough near it.
